# Growing a film: the amorphous limit and substrates: Si3Ge3C10Se2S2N20F20, polymorph S2

The nominal charges in Si3Ge3C10Se2S2N20F20 are Si +4, Ge +4, C +4, Se +4, S +4, N -3 and F -1.

Five copies of S1, of 120 atoms each, were melted in the learned potential at 1200 K, which is superheated and no melting point, and held there for 8 ps. Each liquid was relaxed as it stood, and also cooled from 900 to 240 K at 20.6 K/ps and then relaxed.

To melt it, the crystal was expanded and heated in steps. The slowest element's mean square displacement in each step, as the median of the five, and then in each held liquid over its second half:
```
1200 K  4.69 Å²
in the liquids: 5.1 6.9 4.0 7.3 3.8 Å²
```

Energies in meV/atom at 0 K. Strongest Bragg peak (S1 has 0.31; above 0.5 not counted as a glass, a test that a recrystallised sample would pass here). Share of the nominal anions bonded to another one.
```
melt  quench   E - E(S1)  V/V(S1)  Bragg peak  paired anions
   1  at once      +26.6     1.07        0.24           0.45  not fully relaxed
   2  at once      +33.4     1.06        0.24           0.45
   3  at once      +53.8     1.07        0.19           0.45  not fully relaxed
   4  at once      +38.2     1.08        0.22           0.45
   5  at once      +38.1     1.07        0.23           0.45
   1  cooled       +24.6     1.10        0.30           0.45
   2  cooled       +19.7     1.06        0.23           0.45
   3  cooled       +53.6     1.07        0.21           0.45
   4  cooled       +31.7     1.08        0.23           0.45
   5  cooled       +32.3     1.06        0.17           0.45
at once: 5 glasses, lowest +26.6, mean +38.0, standard deviation 10.0
cooled: 5 glasses, lowest +19.7, mean +32.4, standard deviation 13.0
```

The samples are small and were cooled in picoseconds, so a real amorphous film would lie lower, and the limit is an upper bound. The standard deviation is between melts, and leaves out the error of the potential. Only lattices were compared, with nothing calculated of the interface or of reactions at it. Matches in large cells often arise by chance.

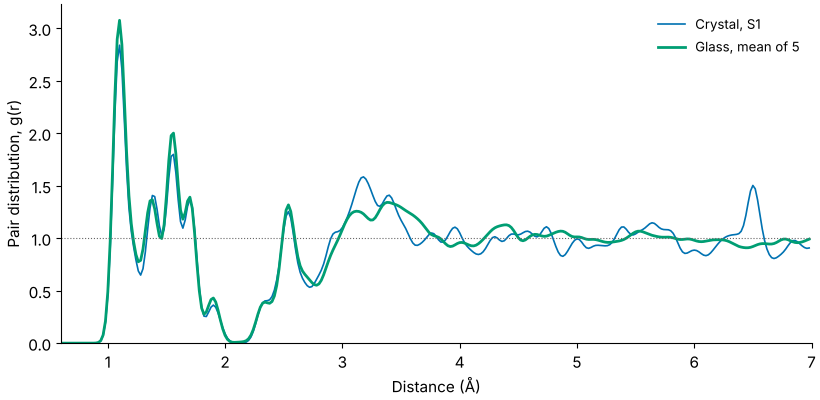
The pair distribution of all atoms in S1 and in the cooled glasses, broadened by 0.05 Å.

Each close polymorph's matches follow. Planes are indexed in the conventional cell on the first line, and a positive strain stretches the film.

```
S2: P1, a b c 6.453 8.692 18.540, angles 90.2 91.0 101.9, from DFT
substrate  face        film plane  cells, film:substrate  area (Å²)  film's strains (%)
ZnO        (0 0 0 1)   (0 0 1)                       1:6       54.2  +0.67 -1.84
SrTiO3     (1 1 0)     (0 0 1)                       2:5      107.4  +0.16 -2.33
MgF2       (1 1 0)     (0 1 0)                       1:6      118.1  +0.96 -2.18
KTaO3      (1 1 0)     (0 0 1)                       2:5      112.1  +2.35 -0.20
MgO        (1 1 0)     (0 0 1)                       2:9      111.5  +2.51 -0.87
GaAs       (1 1 0)     (0 0 1)                       2:5      112.8  +2.68 +0.12
substrates that match: 8 of 29, the first 6 shown
```

```
S7: P1, a b c 6.455 8.192 19.940, angles 92.4 92.6 102.8, from DFT
substrate  face        film plane  cells, film:substrate  area (Å²)  film's strains (%)
CaF2       (1 1 0)     (0 0 1)                       2:5      103.6  +2.19 -1.70
TiO2       (0 0 1)     (0 0 1)                       2:5      105.0  +2.29 -0.45
MgF2       (0 0 1)     (0 0 1)                       2:5      105.6  +2.57 -0.18
Si         (1 1 0)     (0 0 1)                       2:5      104.4  +2.60 -1.30
GaP        (1 1 0)     (0 0 1)                       2:5      104.6  +2.68 -1.22
CdTe       (0 0 1)     (0 0 1)                       2:5      106.4  +2.96 +0.20
substrates that match: 6 of 29
```

```
S34: P1, a b c 6.431 8.765 19.033, angles 99.7 91.0 92.9, from DFT
substrate  face        film plane  cells, film:substrate  area (Å²)  film's strains (%)
LiF        (0 0 1)     (0 1 0)                      1:15      118.6  -0.44 -2.63
substrates that match: 1 of 29
```

```
S4: P1, a b c 6.470 8.390 19.347, angles 91.9 92.3 102.9, from DFT
substrate  face        film plane  cells, film:substrate  area (Å²)  film's strains (%)
GaP        (1 1 0)     (0 0 1)                       2:5      104.6  +0.46 -1.63
Si         (1 1 0)     (0 0 1)                       2:5      104.4  +0.38 -1.72
MgF2       (0 0 1)     (0 0 1)                       2:5      105.6  +1.52 -1.75
SrTiO3     (1 1 0)     (0 0 1)                       2:5      107.4  +1.79 -0.33
CdTe       (0 0 1)     (0 0 1)                       2:5      106.4  +1.91 -1.37
TiO2       (0 0 1)     (0 0 1)                       2:5      105.0  +1.25 -2.01
substrates that match: 8 of 29, the first 6 shown
```

```
S13: P1, a b c 6.463 8.533 19.276, angles 86.8 87.0 80.3, from DFT
substrate  face        film plane  cells, film:substrate  area (Å²)  film's strains (%)
ZnO        (0 0 0 1)   (0 0 1)                       1:6       54.2  +0.93 -1.13
SrTiO3     (1 1 0)     (0 0 1)                       2:5      107.4  +1.40 -2.59
substrates that match: 2 of 29
```

```
S30: P1, a b c 6.431 8.718 18.965, angles 99.4 91.8 91.8, from DFT
substrate  face        film plane  cells, film:substrate  area (Å²)  film's strains (%)
TiO2       (1 1 0)     (0 0 1)                       1:3       57.4  +2.87 -0.45
Cu         (1 1 1)     (0 0 1)                      2:20      109.8  +0.92 -2.91
BaF2       (0 0 1)     (0 0 1)                       2:6      114.1  +2.71 -0.91
MgO        (1 1 0)     (0 0 1)                       2:9      111.5  +2.45 -2.84
substrates that match: 4 of 29
```

```
F1: P1, a b c 6.476 7.754 21.063, angles 82.0 84.2 75.2, from DFT, at this ordering's positions with shared sites taken as one
substrate  face        film plane  cells, film:substrate  area (Å²)  film's strains (%)
BaF2       (1 1 1)     (0 0 1)                       2:6       98.8  +2.04 -0.29
Cu         (1 1 1)     (0 0 1)                      2:18       98.8  +2.06 -0.27
MgO        (0 0 1)     (0 0 1)                      2:11       96.4  +2.23 -2.87
substrates that match: 3 of 29
```

```
S31: P1, a b c 6.434 8.774 18.696, angles 91.8 94.2 91.3, from DFT
substrate  face        film plane  cells, film:substrate  area (Å²)  film's strains (%)
TiO2       (1 1 0)     (0 0 1)                       1:3       57.4  +2.02 -0.34
Cu         (1 1 1)     (0 0 1)                      2:20      109.8  +0.04 -2.75
BaF2       (0 0 1)     (0 0 1)                       2:6      114.1  +2.17 -1.09
MgO        (1 1 0)     (0 0 1)                       2:9      111.5  +1.58 -2.71
substrates that match: 4 of 29
```

```
S10: P1, a b c 6.453 8.418 19.505, angles 88.1 85.6 80.3, from DFT
substrate  face        film plane  cells, film:substrate  area (Å²)  film's strains (%)
ZnO        (0 0 0 1)   (0 0 1)                       1:6       54.2  +1.96 -0.66
KBr        (0 0 1)     (0 0 1)                       2:5      106.8  +1.76 -1.98
CdTe       (0 0 1)     (0 0 1)                       2:5      106.4  +1.55 -2.18
SrTiO3     (1 1 0)     (0 0 1)                       2:5      107.4  +2.25 -1.93
MgF2       (0 0 1)     (0 0 1)                       2:5      105.6  +1.16 -2.55
TiO2       (0 0 1)     (0 0 1)                       2:5      105.0  +0.89 -2.81
substrates that match: 6 of 29
```

```
S15: P1, a b c 6.450 8.357 19.592, angles 87.5 88.5 80.5, from DFT
substrate  face        film plane  cells, film:substrate  area (Å²)  film's strains (%)
ZnO        (0 0 0 1)   (0 0 1)                       1:6       54.2  +2.65 -0.61
CdTe       (0 0 1)     (0 0 1)                       2:5      106.4  +1.84 -1.76
KBr        (0 0 1)     (0 0 1)                       2:5      106.8  +2.05 -1.55
MgF2       (0 0 1)     (0 0 1)                       2:5      105.6  +1.45 -2.13
TiO2       (0 0 1)     (0 0 1)                       2:5      105.0  +1.18 -2.40
SrTiO3     (1 1 0)     (0 0 1)                       2:5      107.4  +2.84 -1.80
substrates that match: 6 of 29
```

```
S22: P1, a b c 6.431 8.802 18.562, angles 90.7 94.1 92.0, from DFT
substrate  face        film plane  cells, film:substrate  area (Å²)  film's strains (%)
TiO2       (1 1 0)     (0 0 1)                       1:3       57.4  +2.47 -1.01
BaF2       (0 0 1)     (0 0 1)                       2:6      114.1  +2.61 -1.75
Cu         (1 1 1)     (0 0 1)                      2:21      115.3  +2.89 -0.96
substrates that match: 3 of 29
```

```
S19: P1, a b c 6.577 7.860 20.390, angles 92.7 90.2 104.6, from DFT
substrate  face        film plane  cells, film:substrate  area (Å²)  film's strains (%)
Cu         (1 1 1)     (0 0 1)                      2:18       98.8  +0.77 -1.98
BaF2       (1 1 1)     (0 0 1)                       2:6       98.8  +0.75 -2.00
MgO        (1 1 1)     (0 0 1)                      2:13       98.7  +1.36 -2.69
substrates that match: 3 of 29
```

Those substrates' conventional cells, in Å, as relaxed in r²SCAN+rVV10:
```
ZnO      P6_3mc    3.231 3.231 5.201
SrTiO3   Pm-3m     3.897 3.897 3.897
MgF2     P4_2/mnm  4.595 4.595 3.030
KTaO3    Pm-3m     3.982 3.982 3.982
MgO      Fm-3m     4.187 4.187 4.187
GaAs     F-43m     5.649 5.649 5.649
CaF2     Fm-3m     5.413 5.413 5.413
TiO2     P4_2/mnm  4.583 4.583 2.951
Si       Fd-3m     5.434 5.434 5.434
GaP      F-43m     5.439 5.439 5.439
CdTe     F-43m     6.523 6.523 6.523
LiF      Fm-3m     3.977 3.977 3.977
Cu       Fm-3m     3.561 3.561 3.561
BaF2     Fm-3m     6.166 6.166 6.166
KBr      Fm-3m     6.537 6.537 6.537
```
